# Thermal expansion and heat capacity: LiSn2Pd2Cl9, polymorph S1

The nominal charges in LiSn2Pd2Cl9 are Li +1, Sn +2, Pd +2 and Cl -1.

The phonons here are calculated in the learned interatomic potential that was used for the structure search.

A harmonic crystal doesn't expand. A real one does because its frequencies change with strain, so that straining it can lower the phonons' free energy at the cost of some elastic energy. Two routes are taken. The first expands to first order about the static structure, which gives every direction. The second finds the least of the free energy over several volumes, which also gives the bulk modulus against temperature, but it keeps the static shape of the cell at each volume. Neither includes the change of frequency that the phonons' own amplitudes bring.

## Polymorph S1

The structure (P1, 14 atoms) was taken from DFT and relaxed again in the learned potential, since phonons need a structure at rest in the forces that are used. Its volume went from 26.304 to 26.095 Å³ per atom, a change of −0.8%, and the furthest that an atom moved within the cell was 0.059 Å. The conventional cell is then a = 6.265, b = 6.610 and c = 9.761 Å, with α = 79.5°, β = 71.3° and γ = 73.6°.

The force constants come from moving each of the 14 atoms of the primitive cell by ±0.02 Å along three axes, in a supercell of 1582 atoms. On a mesh of 12×12×8 wave vectors, which avoids Γ, the frequencies reach 11.65 THz and average 5.29 THz. The lowest is 0.11 THz, so none is imaginary.

The mesh's modes are spread as follows, per atom of the crystal. Each mode is divided among the elements by their shares of its kinetic energy.

| Frequency (THz) | All | Li | Cl | Pd | Sn |
| --- | --- | --- | --- | --- | --- |
| 0.00 to 0.39 | 0.0098 | 0.0001 | 0.0041 | 0.0027 | 0.0030 |
| 0.39 to 0.78 | 0.0998 | 0.0006 | 0.0461 | 0.0259 | 0.0272 |
| 0.78 to 1.17 | 0.1277 | 0.0010 | 0.0631 | 0.0239 | 0.0397 |
| 1.17 to 1.55 | 0.1184 | 0.0013 | 0.0614 | 0.0162 | 0.0396 |
| 1.55 to 1.94 | 0.1715 | 0.0031 | 0.1058 | 0.0247 | 0.0379 |
| 1.94 to 2.33 | 0.1718 | 0.0055 | 0.1051 | 0.0340 | 0.0271 |
| 2.33 to 2.72 | 0.1689 | 0.0036 | 0.1124 | 0.0311 | 0.0218 |
| 2.72 to 3.11 | 0.1569 | 0.0030 | 0.0919 | 0.0440 | 0.0179 |
| 3.11 to 3.50 | 0.1704 | 0.0032 | 0.1118 | 0.0342 | 0.0212 |
| 3.50 to 3.88 | 0.2132 | 0.0044 | 0.1505 | 0.0348 | 0.0235 |
| 3.88 to 4.27 | 0.0957 | 0.0032 | 0.0777 | 0.0045 | 0.0104 |
| 4.27 to 4.66 | 0.1388 | 0.0035 | 0.1155 | 0.0062 | 0.0137 |
| 5.05 to 5.44 | 0.1424 | 0.0096 | 0.1180 | 0.0044 | 0.0104 |
| 5.44 to 5.83 | 0.0719 | 0.0052 | 0.0626 | 0.0016 | 0.0026 |
| 5.83 to 6.22 | 0.1040 | 0.0196 | 0.0630 | 0.0046 | 0.0168 |
| 6.22 to 6.60 | 0.0388 | 0.0162 | 0.0182 | 0.0009 | 0.0035 |
| 6.60 to 6.99 | 0.0159 | 0.0000 | 0.0048 | 0.0084 | 0.0026 |
| 6.99 to 7.38 | 0.0556 | 0.0002 | 0.0169 | 0.0292 | 0.0093 |
| 7.38 to 7.77 | 0.0714 | 0.0002 | 0.0312 | 0.0354 | 0.0046 |
| 8.16 to 8.55 | 0.0640 | 0.0038 | 0.0543 | 0.0003 | 0.0056 |
| 8.55 to 8.94 | 0.1353 | 0.0026 | 0.1271 | 0.0020 | 0.0036 |
| 8.94 to 9.32 | 0.0150 | 0.0000 | 0.0148 | 0.0001 | 0.0000 |
| 9.32 to 9.71 | 0.0765 | 0.0164 | 0.0451 | 0.0031 | 0.0119 |
| 9.71 to 10.10 | 0.1657 | 0.0435 | 0.0814 | 0.0345 | 0.0063 |
| 10.10 to 10.49 | 0.1150 | 0.0133 | 0.0716 | 0.0187 | 0.0114 |
| 10.49 to 10.88 | 0.1074 | 0.0234 | 0.0624 | 0.0011 | 0.0205 |
| 10.88 to 11.27 | 0.1349 | 0.0196 | 0.0860 | 0.0016 | 0.0278 |
| 11.27 to 11.65 | 0.0434 | 0.0084 | 0.0259 | 0.0004 | 0.0088 |

### Heat capacity and entropy

With x = hν/kT, a mode adds k·x²eˣ/(eˣ − 1)² to the heat capacity, k[x/(eˣ − 1) − ln(1 − e⁻ˣ)] to the entropy, and hν/2 + kT ln(1 − e⁻ˣ) to the free energy. These are averaged over the mesh, and given per atom. The mean square frequency is 39.49 THz², which corresponds to a Debye temperature of (h/k)·√(5⟨ν²⟩/3) = 389 K.

| T (K) | Free energy (meV) | Energy (meV) | Entropy (k) | Cv (k) | Cv (J/(g K)) |
| --- | --- | --- | --- | --- | --- |
| 0 | 32.84 | 32.84 | 0.0000 | 0.0000 | 0.0000 |
| 30 | 32.52 | 33.44 | 0.3562 | 0.5942 | 0.0891 |
| 40 | 32.12 | 34.06 | 0.5621 | 0.8447 | 0.1267 |
| 50 | 31.55 | 34.89 | 0.7749 | 1.0661 | 0.1599 |
| 75 | 29.31 | 37.69 | 1.2957 | 1.5109 | 0.2266 |
| 100 | 25.99 | 41.32 | 1.7787 | 1.8481 | 0.2771 |
| 125 | 21.68 | 45.59 | 2.2199 | 2.1037 | 0.3155 |
| 150 | 16.46 | 50.34 | 2.6212 | 2.2944 | 0.3441 |
| 200 | 3.61 | 60.81 | 3.3186 | 2.5424 | 0.3812 |
| 250 | −11.98 | 72.10 | 3.9026 | 2.6849 | 0.4026 |
| 300 | −29.89 | 83.87 | 4.4004 | 2.7718 | 0.4156 |
| 350 | −49.80 | 95.94 | 4.8322 | 2.8279 | 0.4241 |
| 400 | −71.46 | 108.21 | 5.2125 | 2.8660 | 0.4298 |
| 450 | −94.66 | 120.62 | 5.5517 | 2.8928 | 0.4338 |
| 500 | −119.25 | 133.13 | 5.8575 | 2.9124 | 0.4367 |
| 600 | −172.09 | 158.35 | 6.3910 | 2.9385 | 0.4406 |
| 700 | −229.17 | 183.75 | 6.8453 | 2.9545 | 0.4430 |
| 800 | −289.90 | 209.25 | 7.2406 | 2.9650 | 0.4446 |
| 900 | −353.83 | 234.84 | 7.5902 | 2.9723 | 0.4457 |
| 1000 | −420.61 | 260.47 | 7.9037 | 2.9775 | 0.4465 |

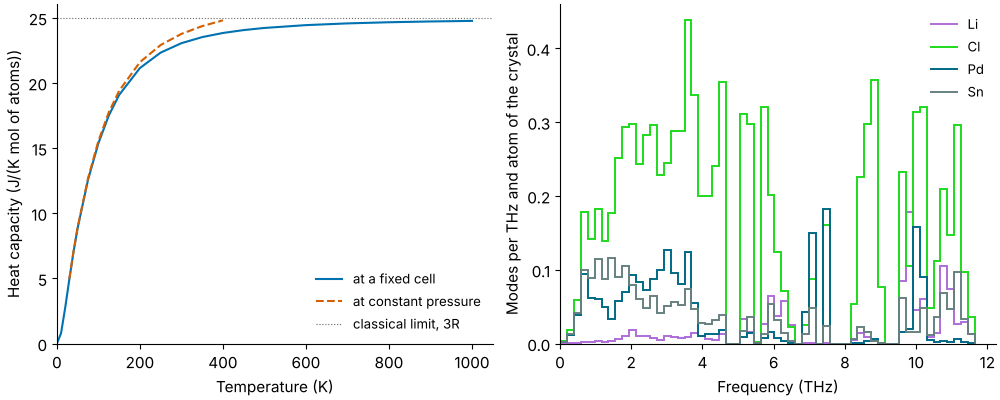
The lattice's heat capacity in S1 (left), and the density of the phonons from which it comes, divided among the elements by their shares of each mode's kinetic energy (right). The curve at constant pressure ends before the strain from warming passes 1.7% in the mean or 3% in one direction.

### Stiffness

The cell was strained by ±0.6% in each of the six Voigt directions, with shears as engineering strains, and its atoms were relaxed each time. x, y and z are the Cartesian axes in which the conventional cell's unit vectors are a = (1.000, 0.000, 0.000), b = (0.282, 0.960, 0.000), c = (0.321, 0.097, 0.942). Stresses are in GPa, and positive in tension.

| Strain | xx | yy | zz | yz | xz | xy | Energy (meV/atom) | Largest shift (Å) |
| --- | --- | --- | --- | --- | --- | --- | --- | --- |
| +xx | 0.098 | 0.044 | 0.046 | −0.005 | −0.008 | −0.013 | 0.049 | 0.016 |
| −xx | −0.109 | −0.048 | −0.050 | 0.005 | 0.010 | 0.014 | 0.053 | 0.015 |
| +yy | 0.044 | 0.117 | 0.043 | 0.001 | −0.008 | 0.012 | 0.058 | 0.017 |
| −yy | −0.048 | −0.126 | −0.046 | 0.000 | 0.008 | −0.013 | 0.061 | 0.017 |
| +zz | 0.047 | 0.043 | 0.126 | 0.015 | −0.021 | 0.000 | 0.063 | 0.017 |
| −zz | −0.050 | −0.047 | −0.135 | −0.016 | 0.022 | 0.001 | 0.066 | 0.017 |
| +yz | −0.005 | 0.000 | 0.015 | 0.040 | 0.002 | −0.015 | 0.019 | 0.015 |
| −yz | 0.005 | −0.001 | −0.016 | −0.039 | −0.001 | 0.014 | 0.019 | 0.015 |
| +xz | −0.009 | −0.008 | −0.022 | 0.002 | 0.044 | 0.000 | 0.022 | 0.013 |
| −xz | 0.008 | 0.008 | 0.021 | −0.001 | −0.045 | 0.000 | 0.022 | 0.013 |
| +xy | −0.014 | 0.012 | −0.001 | −0.014 | 0.000 | 0.033 | 0.016 | 0.011 |
| −xy | 0.012 | −0.013 | 0.001 | 0.015 | 0.000 | −0.033 | 0.016 | 0.011 |

Each column of the stiffness is the difference between two such stresses over 0.012. So C₁₁ = (0.098 − (−0.109))/0.012 = 17.3 GPa. Making the matrix symmetric and giving it the relaxed structure's symmetry changes no entry by more than 0.1 GPa.

| C (GPa) | xx | yy | zz | yz | xz | xy |
| --- | --- | --- | --- | --- | --- | --- |
| xx | 17.3 | 7.7 | 8.0 | −0.8 | −1.4 | −2.2 |
| yy | 7.7 | 20.3 | 7.5 | 0.1 | −1.4 | 2.1 |
| zz | 8.0 | 7.5 | 21.8 | 2.6 | −3.6 | −0.1 |
| yz | −0.8 | 0.1 | 2.6 | 6.6 | 0.2 | −2.4 |
| xz | −1.4 | −1.4 | −3.6 | 0.2 | 7.4 | 0.0 |
| xy | −2.2 | 2.1 | −0.1 | −2.4 | 0.0 | 5.6 |

Its least eigenvalue is 2.3 GPa, so it resists every strain. Its inverse is the compliance S, and one over the sum of S's upper left nine entries is the static bulk modulus under even pressure, 11.0 GPa.

### Grüneisen parameters

The force constants were calculated again in each of the twelve strained cells. A mode with eigenvector e and angular frequency ω then has γᵢ = −⟨e|∂D/∂εᵢ|e⟩/(2ω²) = −∂ln ω/∂εᵢ, where D is the dynamical matrix, and its volume parameter is the mean of γ along x, y and z. The optical modes at Γ are these. Modes within 0.005 THz share their mean. No separate long-range electric term is added to the phonons, so the splitting of longitudinal from transverse optical modes is missing at Γ and rough near it.

| Mode | THz | Mostly | γ xx | γ yy | γ zz | γ volume |
| --- | --- | --- | --- | --- | --- | --- |
| 4 | 0.97 | Cl 69% | 3.35 | 3.11 | 1.18 | 2.55 |
| 5 | 1.35 | Cl 53% | 0.97 | 0.85 | 1.75 | 1.19 |
| 6 | 1.68 | Cl 59% | 2.19 | 1.61 | 2.69 | 2.16 |
| 7 | 1.86 | Cl 69% | 1.20 | 1.59 | 0.89 | 1.23 |
| 8 | 2.10 | Cl 41% | 0.68 | 0.97 | 0.19 | 0.61 |
| 9 | 2.22 | Cl 62% | 1.52 | 1.97 | −0.39 | 1.04 |
| 10 | 2.41 | Cl 64% | 0.64 | 1.02 | 0.53 | 0.73 |
| 11 | 2.46 | Cl 60% | 1.06 | 1.14 | 0.79 | 0.99 |
| 12 | 2.61 | Cl 82% | 3.04 | 3.84 | 0.49 | 2.46 |
| 13 | 2.73 | Cl 71% | 0.75 | 1.35 | 0.60 | 0.90 |
| 14 | 3.03 | Cl 70% | 0.32 | 0.72 | 0.11 | 0.38 |
| 15 | 3.10 | Cl 58% | 0.53 | 1.20 | 0.37 | 0.70 |
| 16 | 3.19 | Cl 81% | 0.50 | 0.61 | 0.57 | 0.56 |
| 17 | 3.32 | Cl 56% | 0.59 | 0.43 | 0.66 | 0.56 |
| 18 | 3.56 | Cl 56% | 0.01 | 0.22 | 0.00 | 0.08 |
| 19 | 3.68 | Cl 81% | 0.89 | 0.63 | 0.90 | 0.81 |
| 20 | 3.76 | Cl 52% | 0.13 | 0.30 | 0.01 | 0.15 |
| 21 | 4.04 | Cl 83% | 0.78 | 0.54 | 0.48 | 0.60 |
| 22 | 4.46 | Cl 80% | 0.17 | 0.27 | 0.20 | 0.21 |
| 23 | 4.58 | Cl 84% | 0.42 | 0.43 | 0.45 | 0.43 |
| 24 | 5.06 | Cl 80% | 1.07 | 2.16 | 0.89 | 1.38 |
| 25 | 5.29 | Cl 80% | −0.09 | 0.26 | 0.81 | 0.33 |
| 26 | 5.80 | Cl 88% | 0.35 | 0.98 | 0.23 | 0.52 |
| 27 | 5.92 | Li 51% | 0.74 | 3.55 | 0.12 | 1.47 |
| 28 | 6.06 | Cl 73% | 0.27 | 0.19 | 0.17 | 0.21 |
| 29 | 6.99 | Pd 52% | −0.02 | 0.09 | 0.59 | 0.22 |
| 30 | 7.46 | Pd 51% | 0.33 | 0.09 | 0.39 | 0.27 |
| 31 | 8.32 | Cl 83% | 0.12 | 0.40 | 0.23 | 0.25 |
| 32 | 8.54 | Cl 97% | 0.24 | 0.45 | 0.07 | 0.26 |
| 33 | 8.80 | Cl 99% | 0.42 | −0.03 | −0.08 | 0.10 |
| 34 | 9.62 | Cl 58% | 0.12 | 0.11 | 0.69 | 0.31 |
| 35 | 9.67 | Li 54% | 0.24 | −0.05 | 1.31 | 0.50 |
| 36 | 10.06 | Cl 63% | 0.16 | −0.40 | −0.06 | −0.10 |
| 37 | 10.10 | Cl 61% | 0.20 | 0.50 | −0.11 | 0.20 |
| 38 | 10.22 | Cl 62% | 0.28 | 0.00 | 0.65 | 0.31 |
| 39 | 10.61 | Cl 59% | 0.13 | 0.12 | 0.69 | 0.32 |
| 40 | 10.75 | Li 49% | 0.34 | 0.00 | 1.35 | 0.57 |
| 41 | 11.02 | Cl 74% | 0.15 | 0.06 | 0.31 | 0.17 |
| 42 | 11.14 | Cl 70% | 0.17 | 0.08 | 0.24 | 0.16 |

Over the whole mesh, with the branches numbered by frequency at each wave vector:

| Branch | Range (THz) | Mean γ | Its standard deviation | Heat capacity at 300 K (k) | Mostly |
| --- | --- | --- | --- | --- | --- |
| 1 | 0.11 to 0.81 | 3.32 | 1.04 | 0.999 | Cl 47% |
| 2 | 0.15 to 1.09 | 2.53 | 0.67 | 0.999 | Cl 46% |
| 3 | 0.20 to 1.27 | 2.55 | 0.69 | 0.998 | Cl 48% |
| 4 | 0.92 to 1.35 | 2.11 | 0.29 | 0.997 | Cl 52% |
| 5 | 1.24 to 1.63 | 1.37 | 0.29 | 0.996 | Cl 53% |
| 6 | 1.54 to 1.76 | 1.52 | 0.47 | 0.994 | Cl 62% |
| 7 | 1.70 to 1.88 | 1.38 | 0.23 | 0.993 | Cl 62% |
| 8 | 1.83 to 2.12 | 1.18 | 0.31 | 0.992 | Cl 58% |
| 9 | 1.92 to 2.23 | 1.23 | 0.23 | 0.991 | Cl 64% |
| 10 | 2.16 to 2.43 | 0.98 | 0.28 | 0.989 | Cl 63% |
| 11 | 2.33 to 2.58 | 1.13 | 0.29 | 0.987 | Cl 69% |
| 12 | 2.52 to 2.72 | 1.05 | 0.36 | 0.985 | Cl 65% |
| 13 | 2.67 to 2.88 | 0.73 | 0.15 | 0.984 | Cl 62% |
| 14 | 2.87 to 3.04 | 0.56 | 0.28 | 0.982 | Cl 59% |
| 15 | 2.99 to 3.25 | 0.46 | 0.21 | 0.979 | Cl 57% |
| 16 | 3.18 to 3.47 | 0.57 | 0.24 | 0.977 | Cl 69% |
| 17 | 3.30 to 3.56 | 0.58 | 0.23 | 0.975 | Cl 66% |
| 18 | 3.50 to 3.65 | 0.38 | 0.18 | 0.973 | Cl 64% |
| 19 | 3.63 to 3.82 | 0.55 | 0.24 | 0.971 | Cl 75% |
| 20 | 3.73 to 3.95 | 0.63 | 0.20 | 0.969 | Cl 74% |
| 21 | 4.03 to 4.17 | 0.49 | 0.10 | 0.965 | Cl 82% |
| 22 | 4.26 to 4.55 | 0.43 | 0.12 | 0.960 | Cl 83% |
| 23 | 4.48 to 4.63 | 0.50 | 0.08 | 0.957 | Cl 84% |
| 24 | 5.06 to 5.17 | 0.97 | 0.24 | 0.946 | Cl 84% |
| 25 | 5.24 to 5.44 | 0.53 | 0.18 | 0.942 | Cl 82% |
| 26 | 5.74 to 5.82 | 0.61 | 0.03 | 0.932 | Cl 87% |
| 27 | 5.92 to 6.04 | 0.68 | 0.37 | 0.927 | Cl 61% |
| 28 | 6.06 to 6.51 | 0.91 | 0.34 | 0.921 | Cl 53% |
| 29 | 6.98 to 7.05 | 0.21 | 0.01 | 0.902 | Pd 53% |
| 30 | 7.41 to 7.53 | 0.27 | 0.01 | 0.890 | Pd 50% |
| 31 | 8.32 to 8.65 | 0.26 | 0.03 | 0.860 | Cl 82% |
| 32 | 8.47 to 8.87 | 0.20 | 0.11 | 0.854 | Cl 95% |
| 33 | 8.68 to 9.05 | 0.01 | 0.11 | 0.848 | Cl 98% |
| 34 | 9.62 to 9.70 | 0.32 | 0.02 | 0.823 | Cl 61% |
| 35 | 9.68 to 9.96 | 0.35 | 0.09 | 0.818 | Li 57% |
| 36 | 9.95 to 10.08 | 0.05 | 0.08 | 0.811 | Cl 60% |
| 37 | 9.98 to 10.21 | 0.23 | 0.07 | 0.808 | Cl 60% |
| 38 | 10.10 to 10.46 | 0.28 | 0.06 | 0.803 | Cl 63% |
| 39 | 10.60 to 10.81 | 0.21 | 0.10 | 0.788 | Cl 67% |
| 40 | 10.75 to 10.97 | 0.53 | 0.10 | 0.782 | Cl 43% |
| 41 | 11.02 to 11.30 | 0.18 | 0.01 | 0.773 | Cl 72% |
| 42 | 11.10 to 11.65 | 0.28 | 0.05 | 0.766 | Cl 62% |

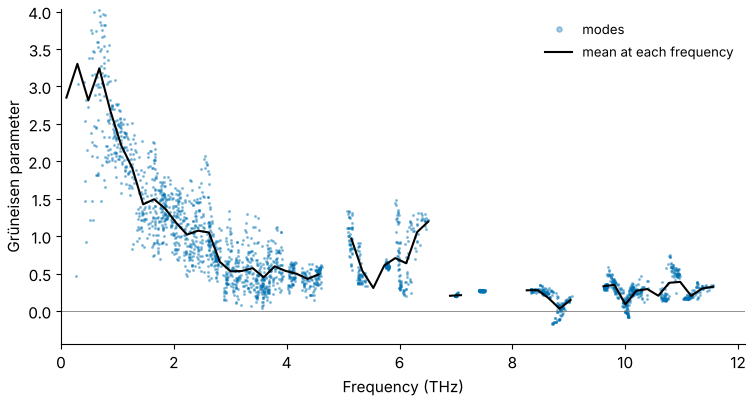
The volume Grüneisen parameters of 2,500 modes of S1 picked at random from the mesh, of which 11 lie outside the plot. A positive one softens as the crystal swells. Modes with a negative one hold 1.8% of the heat capacity at 300 K.

### Expansion to first order

Warming at a fixed cell builds up a thermal pressure, positive in compression, whose slope with temperature is Σ c·γᵢ/V over the modes, where c is a mode's heat capacity. Letting the cell yield turns that into α = S·Σ c·γ/V. At 300 K, Cv = 2.7718 k per atom and V = 26.095 Å³ per atom, so Cv/V = 1.4665 MPa/K.

| Direction | γ, weighted by heat capacity | Thermal pressure's slope (MPa/K) | α (10⁻⁶/K) |
| --- | --- | --- | --- |
| xx | 0.873 | 1.280 | 60.17 |
| yy | 0.998 | 1.463 | 44.15 |
| zz | 0.615 | 0.902 | 4.47 |
| yz | 0.001 | 0.001 | 20.79 |
| xz | −0.027 | −0.039 | 16.15 |
| xy | 0.099 | 0.146 | 42.80 |

The first three add up to a volume coefficient of 108.8×10⁻⁶/K, and the shears are engineering strains. The tensor's principal values are 1.8, 29.8, 77.2×10⁻⁶/K. Zero-point motion alone swells the static cell by 0.76% in volume. The heat capacity at constant pressure adds T·V·α·C·α, which is 0.0858 k per atom at 300 K.

| T (K) | γ = αBV/Cv | α along a (10⁻⁶/K) | along b | along c | α volume | Volume over the static one (%) | Cp (J/(K mol of atoms)) |
| --- | --- | --- | --- | --- | --- | --- | --- |
| 30 | 1.792 | 37.69 | 24.84 | 8.67 | 51.04 | 0.835 | 4.958 |
| 40 | 1.547 | 43.67 | 31.38 | 10.97 | 62.63 | 0.892 | 7.057 |
| 50 | 1.394 | 47.63 | 36.53 | 12.46 | 71.22 | 0.959 | 8.918 |
| 75 | 1.174 | 53.08 | 45.23 | 14.43 | 85.02 | 1.156 | 12.677 |
| 100 | 1.050 | 55.73 | 50.03 | 15.52 | 93.00 | 1.379 | 15.546 |
| 125 | 0.972 | 57.24 | 52.71 | 16.34 | 98.04 | 1.619 | 17.739 |
| 150 | 0.922 | 58.19 | 54.27 | 16.97 | 101.40 | 1.868 | 19.393 |
| 200 | 0.865 | 59.28 | 55.87 | 17.83 | 105.39 | 2.386 | 21.589 |
| 250 | 0.836 | 59.86 | 56.60 | 18.36 | 107.53 | 2.919 | 22.906 |
| 300 | 0.819 | 60.19 | 56.99 | 18.68 | 108.80 | 3.460 | 23.759 |
| 350 | 0.809 | 60.40 | 57.22 | 18.90 | 109.60 | 4.006 | 24.355 |
| 400 | 0.802 | 60.54 | 57.37 | 19.04 | 110.13 | 4.556 | 24.800 |

Under 30 K the mesh is too coarse for the few modes that count. By 450 K the strain from warming has passed 1.7% in the mean or 3% in one direction, and a theory of first order gives no value.

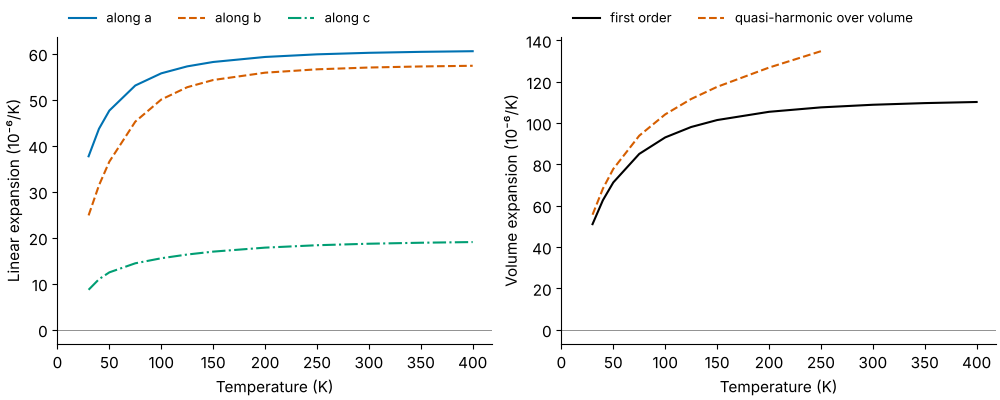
The coefficients of thermal expansion of S1, along the conventional cell's axes to first order (left) and of its volume (right). The first-order curves end before the strain from warming passes 1.7% in the mean or 3% in one direction. The quasi-harmonic curve ends where its least free energy leaves the volumes in the fit, or at 1,000 K.

### The quasi-harmonic approximation over volume

At each of these volumes the cell's shape and the atoms were relaxed in the static potential, and the phonons were calculated again. Energies are in meV per atom, the static one being measured from the static minimum.

| Change (%) | Volume (Å³/atom) | Static energy | Static pressure (GPa) | Lowest mode (THz) | Mean (THz) | Phonons' free energy at 0 K | 300 K | 600 K | 900 K | In the fit |
| --- | --- | --- | --- | --- | --- | --- | --- | --- | --- | --- |
| −3.5 | 25.182 | 1.24 | 0.459 | 0.12 | 5.382 | 33.39 | −27.60 | −167.62 | −347.15 | yes |
| −2.0 | 25.574 | 0.39 | 0.244 | 0.12 | 5.343 | 33.14 | −28.59 | −169.56 | −350.04 | yes |
| −1.0 | 25.835 | 0.09 | 0.116 | 0.11 | 5.317 | 32.99 | −29.25 | −170.84 | −351.96 | yes |
| 0.0 | 26.095 | 0.00 | 0.000 | 0.11 | 5.294 | 32.84 | −29.89 | −172.09 | −353.83 | yes |
| 1.0 | 26.356 | 0.09 | −0.105 | 0.10 | 5.273 | 32.71 | −30.51 | −173.31 | −355.66 | yes |
| 2.0 | 26.617 | 0.34 | −0.200 | 0.09 | 5.251 | 32.57 | −31.14 | −174.53 | −357.47 | yes |
| 3.5 | 27.009 | 0.98 | −0.325 | 0.09 | 5.222 | 32.40 | −32.06 | −176.34 | −360.17 | yes |
| 5.0 | 27.400 | 1.91 | −0.429 | 0.04i | 5.197 | 32.24 | −33.01 | −178.20 | −362.94 | no |
| 7.0 | 27.922 | 3.49 | −0.535 | 0.08i | 5.172 | 32.09 | −34.34 | −180.82 | −366.85 | no |
| 9.5 | 28.575 | 5.73 | −0.536 | 0.22i | 5.233 | 32.47 | −34.08 | −180.35 | −366.11 | no |

Modes that are imaginary or under 0.1 THz are left out of the sums, and take their entropy with them. So the fit uses the longest run of volumes round the static one in which a real lowest mode keeps a third of its frequency, the share that is left out changes by under 0.05%, the cell relaxed, and the results lie on smooth curves.

The static energy is fitted by a third-order Birch–Murnaghan curve, which gives the calculated pressures within 0.01 GPa, and the phonons' free energy by a parabola, which misses it at 300 K by at most 0.006 meV per atom. Their sum F is least at the equilibrium volume. There B = V·∂²F/∂V², α = (∂s/∂V)/B with s the entropy, and Cp = Cv + T·V·B·α².

| T (K) | Volume (Å³/atom) | B (GPa) | α volume (10⁻⁶/K) | The same to first order | Cp (J/(K mol of atoms)) |
| --- | --- | --- | --- | --- | --- |
| 0 | 26.2996 | 10.8 | 0.0 | 0.0 | 0.000 |
| 50 | 26.3562 | 10.6 | 77.8 | 71.2 | 8.979 |
| 75 | 26.4133 | 10.3 | 93.8 | 85.0 | 12.734 |
| 100 | 26.4791 | 10.1 | 104.1 | 93.0 | 15.601 |
| 125 | 26.5503 | 9.9 | 111.6 | 98.0 | 17.794 |
| 150 | 26.6266 | 9.6 | 117.5 | 101.4 | 19.450 |
| 200 | 26.7901 | 9.2 | 126.8 | 105.4 | 21.660 |
| 250 | 26.9659 | 8.7 | 134.7 | 107.5 | 23.002 |

By 300 K the least free energy has left the volumes in the fit, and no value is given.

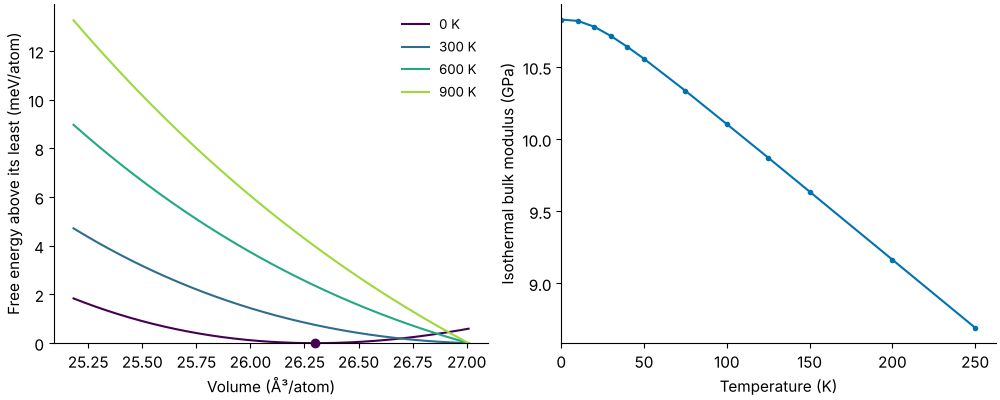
The fitted quasi-harmonic free energy of S1 against volume, each curve measured from its own lowest value, with a dot on each minimum that lies inside the range (left). The bulk modulus is the curvature at the minimum (right).

### Error bars

The first-order calculation was repeated with a supercell of 658 atoms, a mesh of 10×8×6 and strains of ±1.0%. Its lowest mode is 0.06i THz. At 300 K the two runs give the following.

| Run | α along a (10⁻⁶/K) | along b | along c | α volume | γ = αBV/Cv | Static B (GPa) | Cp (J/(K mol of atoms)) | Entropy (J/(K mol of atoms)) |
| --- | --- | --- | --- | --- | --- | --- | --- | --- |
| Main | 60.19 | 56.99 | 18.68 | 108.80 | 0.82 | 11.04 | 23.76 | 36.59 |
| Repeated | 60.86 | 57.76 | 18.17 | 111.13 | 0.84 | 11.06 | 23.79 | 36.58 |

The route over volume ends at 250 K, so the two theories' difference there is carried to 300 K in proportion to the temperature.

The potential was tested against r²SCAN+rVV10 in a cell of 28 atoms of S1, at rest and with every atom moved at random by about 0.06 Å along each axis, one way and then the opposite way. The part of the forces that changes sign is harmonic, and the part that keeps its sign is anharmonic.

| Part | DFT's rms force (eV/Å) | The potential's over DFT's, by least squares | Rms miss |
| --- | --- | --- | --- |
| Harmonic | 0.7046 | 1.01 | 4% |
| Anharmonic | 0.2050 | 1.01 | 3% |

Scaling each set of constants to match DFT gives a further row. The expansion goes as the cubic constants over the square of the harmonic ones, γ as their plain ratio, B as the harmonic ones, and the entropy as −1.5R times their logarithm.

| Value | Source | Arithmetic | Change |
| --- | --- | --- | --- |
| Volume expansion, first order (10⁻⁶/K) | supercell, mesh and strain | 111.13 − 108.80 | 2.33 |
| Volume expansion, first order (10⁻⁶/K) | the two theories | (134.70 − 107.53) × 300/250 | 32.60 |
| Volume expansion, first order (10⁻⁶/K) | the potential against DFT | 108.80 × (1.01²/1.01 − 1) | 1.09 |
| Grüneisen parameter, αBV/Cv | supercell, mesh and strain | 0.84 − 0.82 | 0.02 |
| Grüneisen parameter, αBV/Cv | the two theories | 32.60 × 0.0075, which is BV/Cv in 10⁶ K | 0.24 |
| Grüneisen parameter, αBV/Cv | the potential against DFT | 0.82 × (1.01/1.01 − 1) | 0.00 |
| Cp (J/(K mol of atoms)) | supercell, mesh and strain | 23.79 − 23.76 | 0.03 |
| Cp (J/(K mol of atoms)) | the expansion's bar | 2 × 32.70/108.80 × 0.71, which is Cp − Cv | 0.43 |
| Vibrational entropy (J/(K mol of atoms)) | supercell, mesh and strain | 36.58 − 36.59 | −0.01 |
| Vibrational entropy (J/(K mol of atoms)) | the potential against DFT | 1.5R × ln 1.01 | 0.12 |
| Static bulk modulus (GPa) | supercell, mesh and strain | 11.06 − 11.04 | 0.02 |
| Static bulk modulus (GPa) | the potential against DFT | 11.04 × (1/1.01 − 1) | −0.11 |

A value's bar is the root of the sum of the squares of its changes, and at least one in the last place that is printed.

## The polymorph's values

| At 300 K | Value | Error bar | The bar covers |
| --- | --- | --- | --- |
| Volume expansion, first order (10⁻⁶/K) | 108.8 | ±32.7 | supercell, mesh and strain; the two theories; the potential against DFT |
| Grüneisen parameter, αBV/Cv | 0.82 | ±0.24 | supercell, mesh and strain; the two theories; the potential against DFT |
| Cp (J/(K mol of atoms)) | 23.76 | ±0.43 | supercell, mesh and strain; the expansion's bar |
| Vibrational entropy (J/(K mol of atoms)) | 36.59 | ±0.12 | supercell, mesh and strain; the potential against DFT |
| Static bulk modulus (GPa) | 11.0 | ±0.1 | supercell, mesh and strain; the potential against DFT |
| Cp (J/(g K)) | 0.429 | ±0.008 | supercell, mesh and strain; the expansion's bar |
| Debye temperature of the hot limit, from the mean square frequency (K) | 389 | not calculated | nothing |

The linear expansion of S1 at 300 K, to first order and in 10⁻⁶/K, is:

| Run | Along a | Along b | Along c | Least principal value | Middle | Greatest |
| --- | --- | --- | --- | --- | --- | --- |
| Main | 60.2 | 57.0 | 18.7 | 1.8 | 29.8 | 77.2 |
| Repeated with other settings | 60.9 | 57.8 | 18.2 | 0.7 | 33.4 | 77.0 |

As a test, six supercells were drawn from the harmonic phonons' own distribution of displacements, with zero-point motion. This is the rms force that the harmonic constants miss in them, as a share of the whole, at the first of 100, 300 and 600 K where it passes 40%. The test's supercell is smaller than the phonons', and has harmonic constants of its own. A large share need not shift an element's mean frequency much.

| T (K) | All atoms of S1 | Li | Cl | Pd | Sn |
| --- | --- | --- | --- | --- | --- |
| 100 | 21% | 40% | 22% | 16% | 19% |
| 600 | 48% | 83% | 50% | 33% | 40% |

No bar covers anharmonicity beyond the quasi-harmonic level or the functional's error. The test against DFT enters only as overall ratios of the forces in a fixed cell, and strains nothing, so the potential's error can be far over these bars, most of all in the bulk modulus. In S1 48% of the rms force at 600 K isn't harmonic, so its values at that temperature and above are rough. For Li in S1 40% of the rms force isn't harmonic at 100 K, so that element's motion is rough from there. No separate long-range electric term is added to the phonons, so the splitting of longitudinal from transverse optical modes is missing at Γ and rough near it. Values above room temperature assume that the phase survives.


Relaxed in the learned potential, S1 has the same structure as S2, with no atom over 0.01 Å from its counterpart. So these values
  are that one structure's, and can't tell those polymorphs apart.